# Surface energies, cleavage and equilibrium shape: GeRh8Au3, polymorph S1

GeRh8Au3 is treated as an alloy, with no charges.

## Set-up

The slabs are cut from polymorph S1, in the structure from the search's learned potential, unrelaxed in DFT. Miller indices refer to the conventional I4mm cell with a = 3.849, b = 3.849 and c = 94.179 Å, α = 90.0°, β = 90.0° and γ = 90.0°.

A face's energy γ is what it costs to make a unit of its area, found from a slab with two faces: γ = (E_slab − N e_crystal)/2A, where the slab has N atoms and A is the area of one side. It sets which faces a crystal shows, where it cleaves, and how much small particles or thin films pay for their surface.

The many faces and cuts are ranked first in PET-MAD, an open machine-learned potential trained on r²SCAN, with the D3 dispersion correction added. D3 alone treats Rh as Ag. The faces tried are the lattice's densest planes and those whose planes of atoms lie furthest apart. Each is cut between every two planes of atoms, through a plane whose atoms can be shared between the two sides, and along the path that breaks the weakest bonds, which needn't be flat. Every slab has the crystal's own composition. The lowest cuts are relaxed with their middle held, first in their own symmetry and then after a random shake of 0.1 Å.

## The ranking in PET-MAD

| Face | Spacing of lattice planes (Å) | Widest empty space between planes of atoms (Å) | Faces of its kind, with their opposites |
| --- | --- | --- | --- |
| (001) | 47.09 | 2.21 | 2 |
| (101) | 3.85 | 0.10 | 8 |
| (103) | 3.82 | 0.14 | 8 |
| (105) | 3.77 | 0.33 | 8 |
| (107) | 3.70 | 0.15 | 8 |
| (109) | 3.61 | 0.14 | 8 |
| (1 0 11) | 3.51 | 0.14 | 8 |
| (1 0 13) | 3.40 | 0.31 | 8 |
| (1 0 15) | 3.28 | 0.25 | 8 |
| (1 0 17) | 3.16 | 0.31 | 8 |
| (100) | 1.92 | 1.92 | 4 |
| (110) | 2.72 | 1.36 | 4 |
| (1 1 24) | 2.24 | 1.22 | 8 |
| (310) | 1.22 | 0.61 | 8 |

(100), (1 1 24) and (310) gave no usable slab, being too large or rejected as below.

For the cuts that were relaxed the program returned the following, with energies in J/m². Each relaxation has at most 90 steps, and a shake is kept only if it gains over 0.02 J/m² and 4%. A result is rejected if an atom moves over 3 Å, atoms come too close, the slab swells by 2.4 Å or its surface energy falls below −0.03 J/m², which may also drop a real reconstruction. Broken bonds are counted for one surface cell, whose area is given. A bond's cutoff is put in the widest gap among that pair's distances in the crystal, between 1.15 and 1.4 times the shortest, which gives 3.47 Å for Au–Au, 3.88 Å for Au–Ge, 3.58 Å for Au–Rh, 3.28 Å for Ge–Rh and 3.37 Å for Rh–Rh.

| Face | Atoms | Area (Å²) | Like sides | Broken bonds | Largest move (Å) | As cut | Relaxed | Shaken |
| --- | --- | --- | --- | --- | --- | --- | --- | --- |
| (001) | 48 | 14.8 | no | 8 Au–Au | 0.18 | 1.227 | 1.195 | 1.195 |
| (001) | 48 | 14.8 | no | 8 Au–Au | 0.16 | 1.231 | 1.200 | 1.200 |
| (001) | 48 | 14.8 | no | 8 Au–Au | 0.16 | 1.251 | 1.220 | 1.220 |
| (001) | 48 | 14.8 | no | 8 Au–Au | 0.16 | 1.294 | 1.263 | 1.263 |
| (110) | 192 | 256.3 | no | 22 Ge–Rh, 6 Au–Rh, 82 Rh–Rh, 32 Au–Au, 2 Au–Ge | 1.94 | 2.575 | 2.391 | 2.390 |
| (101) | 144 | 181.4 | no | 3 Au–Ge, 15 Ge–Rh, 55 Rh–Rh, 3 Au–Rh, 22 Au–Au | 0.60 | 2.548 | 2.393 | 2.393 |
| (101) | 144 | 181.4 | no | 24 Au–Au, 1 Au–Ge, 3 Au–Rh, 15 Ge–Rh, 55 Rh–Rh | 0.48 | 2.564 | 2.412 | 2.412 |
| (103) | 144 | 182.6 | no | 59 Rh–Rh, 3 Au–Ge, 15 Ge–Rh, 3 Au–Rh, 22 Au–Au | 0.62 | 2.629 | 2.455 | 2.455 |
| (103) | 144 | 182.6 | no | 3 Au–Ge, 15 Ge–Rh, 55 Rh–Rh, 26 Au–Au, 3 Au–Rh | 0.51 | 2.580 | 2.458 | 2.458 |
| (1 0 17) | 144 | 220.7 | no | 30 Au–Au, 71 Rh–Rh, 21 Ge–Rh, 3 Au–Ge, 5 Au–Rh | 0.49 | 2.646 | 2.460 | 2.460 |
| (1 0 17) | 144 | 220.7 | no | 71 Rh–Rh, 21 Ge–Rh, 30 Au–Au, 3 Au–Ge, 5 Au–Rh | 0.49 | 2.647 | 2.460 | 2.460 |
| (105) | 144 | 185.0 | no | 59 Rh–Rh, 17 Ge–Rh, 3 Au–Ge, 24 Au–Au, 3 Au–Rh | 0.54 | 2.657 | 2.468 | 2.468 |
| (107) | 144 | 188.5 | no | 61 Rh–Rh, 17 Ge–Rh, 24 Au–Au, 3 Au–Ge, 5 Au–Rh | 0.50 | 2.686 | 2.478 | 2.478 |
| (1 0 15) | 144 | 212.6 | no | 71 Rh–Rh, 19 Ge–Rh, 28 Au–Au, 5 Au–Rh, 3 Au–Ge | 0.46 | 2.681 | 2.479 | 2.479 |
| (107) | 144 | 188.5 | no | 17 Ge–Rh, 61 Rh–Rh, 24 Au–Au, 3 Au–Ge, 5 Au–Rh | 0.49 | 2.686 | 2.483 | 2.483 |
| (1 0 15) | 144 | 212.6 | no | 71 Rh–Rh, 19 Ge–Rh, 28 Au–Au, 5 Au–Rh, 3 Au–Ge | 0.46 | 2.685 | 2.484 | 2.484 |
| (1 0 13) | 144 | 205.2 | no | 69 Rh–Rh, 17 Ge–Rh, 3 Au–Ge, 28 Au–Au, 5 Au–Rh | 0.51 | 2.701 | 2.491 | 2.491 |
| (1 0 11) | 144 | 198.7 | no | 28 Au–Au, 67 Rh–Rh, 3 Au–Ge, 17 Ge–Rh, 3 Au–Rh | 0.44 | 2.702 | 2.495 | 2.495 |
| (1 0 11) | 144 | 198.7 | no | 67 Rh–Rh, 28 Au–Au, 3 Au–Ge, 17 Ge–Rh, 3 Au–Rh | 0.41 | 2.700 | 2.495 | 2.495 |
| (1 0 13) | 144 | 205.2 | no | 17 Ge–Rh, 69 Rh–Rh, 3 Au–Ge, 28 Au–Au, 5 Au–Rh | 0.50 | 2.697 | 2.501 | 2.501 |
| (109) | 144 | 193.1 | no | 63 Rh–Rh, 28 Au–Au, 1 Au–Ge, 3 Au–Rh, 19 Ge–Rh | 0.58 | 2.711 | 2.506 | 2.506 |
| (109) | 144 | 193.1 | no | 63 Rh–Rh, 19 Ge–Rh, 26 Au–Au, 5 Au–Rh, 1 Au–Ge | 0.52 | 2.718 | 2.511 | 2.511 |
| (105) | 144 | 185.0 | no | 3 Au–Ge, 15 Ge–Rh, 55 Rh–Rh, 30 Au–Au, 3 Au–Rh | 0.37 | 2.599 | 2.518 | 2.518 |
| (1 0 17) | 144 | 220.7 | no | 67 Rh–Rh, 21 Ge–Rh, 3 Au–Ge, 36 Au–Au, 5 Au–Rh | 0.38 | 2.618 | 2.518 | 2.518 |
| (1 0 15) | 144 | 212.6 | no | 19 Ge–Rh, 65 Rh–Rh, 3 Au–Ge, 36 Au–Au, 5 Au–Rh | 0.36 | 2.640 | 2.545 | 2.545 |

A face's best cut is its lowest, though a tie within 5% goes to one with like sides, and then to the one with fewest atoms. The whole ranking took 8 minutes on a machine with 16 CPU cores.

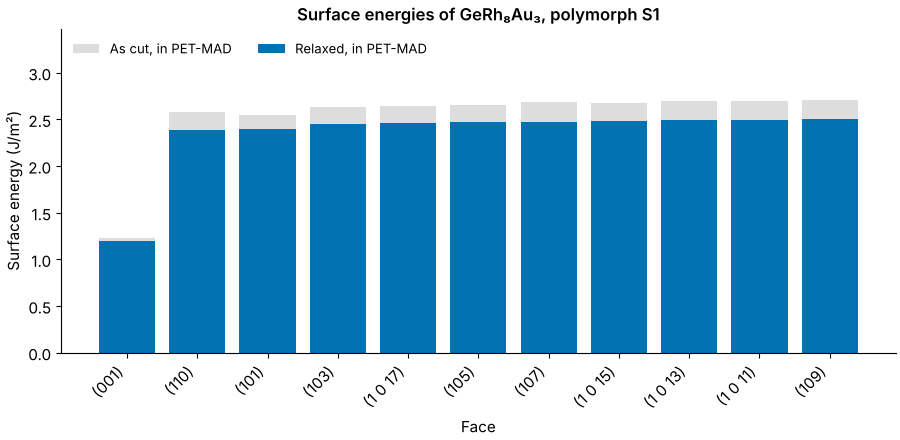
The energy of each face's best cut, before and after relaxing in PET-MAD.

## The equilibrium shape

By Wulff's construction, the shape of least surface energy for its volume has each face at a distance from the centre in proportion to its γ. A face whose plane lies outside the others' doesn't appear. Where a slab's sides differ, both get their mean energy.

| Face | γ (J/m²) | Share of the area |
| --- | --- | --- |
| (001) | 1.195 | 47% |
| (110) | 2.391 | 24% |
| (101) | 2.393 | 16% |
| (103) | 2.455 | none |
| (1 0 17) | 2.460 | 4% |
| (105) | 2.468 | none |
| (107) | 2.478 | 5% |
| (1 0 15) | 2.479 | under 1% |
| (1 0 13) | 2.491 | 1% |
| (1 0 11) | 2.495 | 2% |
| (109) | 2.506 | none |

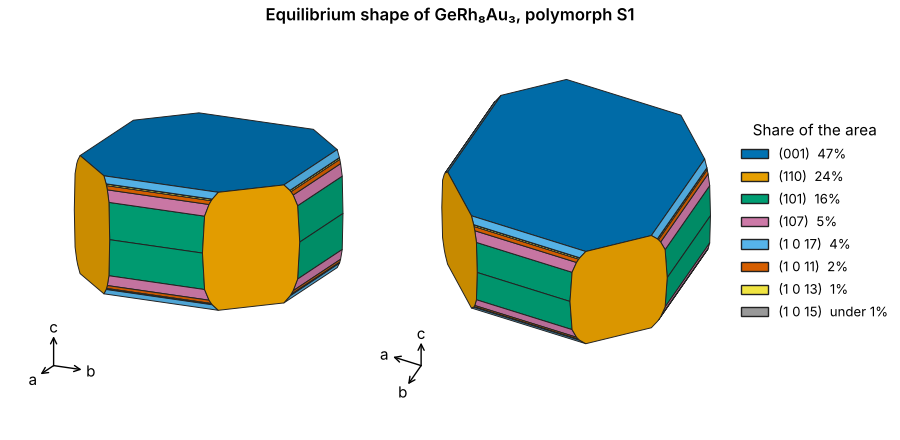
The equilibrium shape by Wulff's construction from PET-MAD's surface energies, seen from two directions. Faces that symmetry makes equal share a colour with their opposites, and the arrows are the cell's edges. It lacks (100), (1 1 24), (310), which gave no usable slab.

The mean over the area is Σ share × γ = 1.840 J/m², and the faces' spread about it is 33% of that. With the distances in units of γ, the shape has an area of 72.25 and a volume of 44.32, so its shape factor A/V^(2/3) is 5.77, against (36π)^(1/3) = 4.84 for a sphere. The crystal has 14.53 Å³ an atom, so a particle whose volume is that of a cube of side L has a surface energy per atom of 114.86 meV/Å² × 5.77 × 14.53 Å³/L, which is 193 meV for 5 nm, 48 meV for 20 nm and 10 meV for 100 nm.

## The slabs' thickness

Low cuts are relaxed again in PET-MAD, and then with more repeats and a deeper skin of free atoms. They aren't shaken, so they can lie above the ranking's values. It returned:

| Face | Atoms | Thickness (Å) | Energy (eV) | Crystal's energy per atom (eV) | γ (J/m²) |
| --- | --- | --- | --- | --- | --- |
| (001) | 48 | 44.92 | −300.4232 | −6.304849 | 1.1948 |
| (001) | 96 | 92.01 | −603.1024 | −6.304849 | 1.1697 |
| (001) | 144 | 139.10 | −905.7615 | −6.304849 | 1.1554 |

## Result

No slab was finished in DFT. In PET-MAD the lowest face is (001) at 1.19 J/m². Its cut breaks 8 Au–Au bonds in each surface cell. Making two such faces takes 2γ = 2.39 J/m², or 149 meV/Å². In PET-MAD the 11 faces run from 1.19 to 2.51 J/m².

By PET-MAD's energies the equilibrium crystal has the most area on (001) (47% of its area), (110) (24%) and (101) (16%), with a mean of 1.84 J/m².

## Limits

The faces are clean, in vacuum and at 0 K, and have the crystal's own composition. A rearrangement that one shake missed, a reconstruction in a larger cell, another termination or adsorbed molecules could lower them. The shape lacks (100), (1 1 24) and (310), which gave no usable slab and might take a share of it. (001) has no DFT value, since its run didn't finish. PET-MAD's values have no error bar. Spin–orbit coupling is left out, though it is strong in Au.
